# Growing a film: the amorphous limit and substrates: Sr3Sn2Mo7O28, polymorph F1

The nominal charges in Sr3Sn2Mo7O28 are Sr +2, Sn +4, Mo +6 and O -2.

Five copies of S1, of 120 atoms each, were melted in the learned potential at 3200 K, which is superheated and no melting point, and held there for 8 ps. Each liquid was relaxed as it stood, and also cooled from 2400 to 640 K at 55 K/ps and then relaxed.

To melt it, the crystal was expanded and heated in steps. The slowest element's mean square displacement in each step, as the median of the five, and then in each held liquid over its second half:
```
1200 K  0.82 Å²
1600 K  0.70 Å²
2000 K  1.05 Å²
2500 K  3.37 Å²
3200 K  6.72 Å²
in the liquids: 12.1 9.3 12.1 10.6 13.0 Å²
```

Energies in meV/atom at 0 K. Strongest Bragg peak (S1 has 0.53; above 0.5 not counted as a glass). Share of the nominal anions bonded to another one.
```
melt  quench   E - E(S1)  V/V(S1)  Bragg peak  paired anions
   1  at once     +132.0     1.18        0.14           0.02
   2  at once      +85.0     1.18        0.13           0.00
   3  at once     +118.3     1.22        0.19           0.02
   4  at once     +102.3     1.20        0.11           0.00
   5  at once     +145.4     1.23        0.16           0.02
   1  cooled       +57.0     1.24        0.14           0.00
   2  cooled       +64.2     1.23        0.14           0.00
   3  cooled      +127.6     1.29        0.13           0.05
   4  cooled       +50.9     1.21        0.14           0.00
   5  cooled       +95.1     1.28        0.13           0.02
at once: 5 glasses, lowest +85.0, mean +116.6, standard deviation 23.8
cooled: 5 glasses, lowest +50.9, mean +79.0, standard deviation 32.1
```

The samples are small and were cooled in picoseconds, so a real amorphous film would lie lower, and the limit is an upper bound. The standard deviation is between melts, and leaves out the error of the potential. Only lattices were compared, with nothing calculated of the interface or of reactions at it. Matches in large cells often arise by chance.

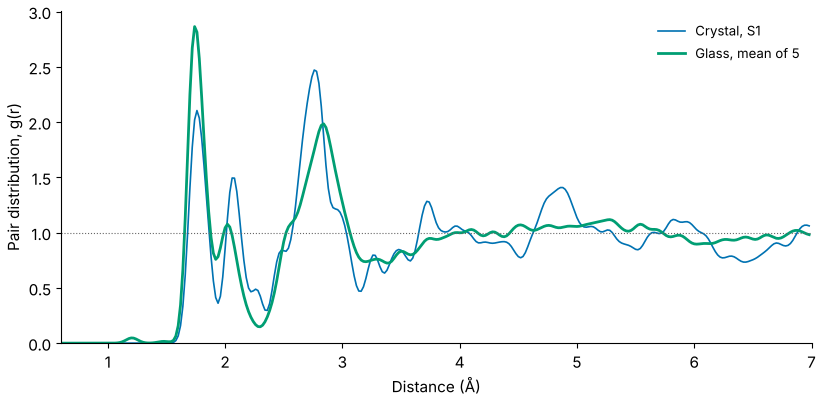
The pair distribution of all atoms in S1 and in the cooled glasses, broadened by 0.05 Å.

Each close polymorph's matches follow. Planes are indexed in the conventional cell on the first line, and a positive strain stretches the film.

```
F1: P1, a b c 7.419 7.441 10.093, angles 110.0 90.1 100.1, from DFT, at this ordering's positions with shared sites taken as one
substrate  face        film plane  cells, film:substrate  area (Å²)  film's strains (%)
Pt         (1 1 1)     (0 0 1)                       1:8       53.5  +0.90 -2.50
InP        (1 1 0)     (0 1 0)                       1:3       73.5  +1.02 -2.83
MgO        (1 1 0)     (0 1 0)                       1:6       74.4  +1.61 -2.26
ZnO        (0 0 0 1)   (0 0 1)                      2:12      108.5  +1.63 -1.79
KTaO3      (1 1 1)     (0 0 1)                       2:4      109.9  +2.27 -1.17
BaF2       (1 1 0)     (0 0 1)                       2:4      107.5  +1.54 -2.56
substrates that match: 6 of 29
```

```
S37: P1, a b c 6.861 6.925 14.428, angles 86.2 79.6 80.0, from DFT
substrate  face        film plane  cells, film:substrate  area (Å²)  film's strains (%)
Al2O3      (1 1 -2 0)  (0 1 1)                       1:3      106.6  +1.82 -1.66
Cu         (1 1 1)     (0 1 1)                      1:19      104.3  +0.92 -2.93
MgO        (1 1 1)     (0 0 1)                      2:12       91.1  +0.33 -2.98
substrates that match: 3 of 29
```

```
S33: P1, a b c 6.829 6.845 14.534, angles 86.8 81.3 82.2, from DFT
substrate  face        film plane  cells, film:substrate  area (Å²)  film's strains (%)
MgO        (1 1 1)     (0 0 1)                      2:12       91.1  -0.43 -1.26
LiNbO3     (0 0 0 1)   (0 0 1)                       2:4       90.6  -0.67 -1.49
Cu         (1 1 1)     (0 1 1)                      1:19      104.3  +0.14 -2.61
Al2O3      (1 1 -2 0)  (0 1 1)                       1:3      106.6  +2.39 -2.63
GaP        (1 1 1)     (1 0 1)                       1:8      102.5  +1.91 -2.70
Si         (1 1 1)     (1 0 1)                       1:8      102.3  +1.82 -2.78
substrates that match: 6 of 29
```

```
S45: P1, a b c 6.778 6.899 14.531, angles 84.3 80.0 81.1, from DFT
substrate  face        film plane  cells, film:substrate  area (Å²)  film's strains (%)
MgO        (1 1 1)     (0 0 1)                      2:12       91.1  +0.39 -1.80
Cu         (1 1 1)     (0 1 1)                      1:19      104.3  +1.80 -1.72
LiNbO3     (0 0 0 1)   (0 0 1)                       2:4       90.6  +0.15 -2.04
Ge         (1 1 0)     (0 0 1)                       2:4       90.4  +0.55 -2.65
GaAs       (1 1 0)     (0 0 1)                       2:4       90.3  +0.47 -2.73
substrates that match: 5 of 29
```

```
S62: P1, a b c 6.899 6.959 13.613, angles 87.2 82.5 84.0, from DFT
substrate  face        film plane  cells, film:substrate  area (Å²)  film's strains (%)
Al2O3      (0 1 -1 2)  (0 0 1)                       1:2       48.6  +2.51 -0.69
TiO2       (1 1 0)     (1 0 0)                       1:5       95.6  +2.70 -1.59
substrates that match: 2 of 29
```

```
S57: P1, a b c 6.849 6.882 14.380, angles 83.1 84.9 80.9, from DFT
substrate  face        film plane  cells, film:substrate  area (Å²)  film's strains (%)
MgO        (1 1 1)     (0 0 1)                      2:12       91.1  -0.23 -1.92
LiNbO3     (0 0 0 1)   (0 0 1)                       2:4       90.6  -0.47 -2.15
GaP        (1 1 1)     (0 1 1)                       1:8      102.5  +1.46 -2.82
Si         (1 1 1)     (0 1 1)                       1:8      102.3  +1.37 -2.90
Al2O3      (0 1 -1 2)  (0 1 0)                       1:4       97.2  +2.12 -2.95
KTaO3      (1 1 0)     (1 0 -1)                      1:5      112.1  +1.83 -1.40
substrates that match: 8 of 29, the first 6 shown
```

```
S71: P1, a b c 6.869 6.871 14.045, angles 84.1 84.3 82.2, from DFT
substrate  face        film plane  cells, film:substrate  area (Å²)  film's strains (%)
MgO        (1 1 1)     (0 0 1)                      2:12       91.1  -0.97 -1.66
SrTiO3     (1 1 0)     (1 0 -1)                      1:5      107.4  -0.83 -1.85
LiNbO3     (0 0 0 1)   (0 0 1)                       2:4       90.6  -1.21 -1.90
Al2O3      (0 1 -1 2)  (0 1 0)                       1:4       97.2  +2.30 -1.02
SiC        (0 0 0 1)   (0 0 1)                      2:12       98.2  +2.83 +2.11
KTaO3      (1 1 0)     (1 0 -1)                      1:5      112.1  +1.33 +0.28
substrates that match: 8 of 29, the first 6 shown
```

```
S55: P1, a b c 6.770 6.867 14.526, angles 83.8 82.9 78.5, from the potential
substrate  face        film plane  cells, film:substrate  area (Å²)  film's strains (%)
KTaO3      (1 1 0)     (0 0 1)                       2:4       89.5  +1.08 -2.84
GaP        (1 1 1)     (0 1 1)                       1:8      102.8  +0.98 -2.25
GaAs       (1 1 0)     (0 0 1)                       2:4       90.2  +1.50 -2.44
Ge         (1 1 0)     (0 0 1)                       2:4       90.2  +1.46 -2.47
CaF2       (1 1 1)     (0 1 1)                       1:8      102.0  +0.61 -2.60
Si         (1 1 1)     (0 1 1)                       1:8      101.7  +0.45 -2.75
substrates that match: 6 of 29
```

Those substrates' conventional cells, in Å, as relaxed in r²SCAN+rVV10:
```
Pt       Fm-3m     3.929 3.929 3.929
InP      F-43m     5.887 5.887 5.887
MgO      Fm-3m     4.187 4.187 4.187
ZnO      P6_3mc    3.231 3.231 5.201
KTaO3    Pm-3m     3.982 3.982 3.982
BaF2     Fm-3m     6.166 6.166 6.166
Al2O3    R-3c      4.750 4.750 12.962
Cu       Fm-3m     3.561 3.561 3.561
LiNbO3   R3c       5.115 5.115 13.844
GaP      F-43m     5.439 5.439 5.439
Si       Fd-3m     5.434 5.434 5.434
Ge       Fd-3m     5.654 5.654 5.654
GaAs     F-43m     5.649 5.649 5.649
TiO2     P4_2/mnm  4.583 4.583 2.951
SrTiO3   Pm-3m     3.897 3.897 3.897
SiC      P6_3mc    3.074 3.074 10.063
```

Those substrates' conventional cells, in Å, as relaxed in the learned potential:
```
KTaO3    Pm-3m     3.977 3.977 3.977
GaP      F-43m     5.446 5.446 5.446
GaAs     F-43m     5.648 5.648 5.648
Ge       Fd-3m     5.646 5.646 5.646
CaF2     Fm-3m     5.427 5.427 5.427
Si       Fd-3m     5.418 5.418 5.418
```
